# The statistical mechanics of CaCu5P4O16

The nominal charges in CaCu5P4O16 are Ca +2, Cu +2, P +5 and O -2. This works out the orderings within each of its polymorphs, which polymorph is lowest at each temperature, and whether it would split into other compounds. These energies come from a learned interatomic potential, not from DFT, and are for static structures at zero pressure. Heights are in meV per atom above the lowest state that the search found. A structure is given by its space group, its conventional cell in Å and degrees, and one atom of each site, with its Wyckoff position and fractional coordinates. Wave vectors and meshes refer to the primitive cell that was calculated, which isn't always the one printed. An atom's neighbours are those within 1.2 times the distance of its nearest, with each distance scaled by the two atoms' covalent radii, and any within the sum of those radii.

## Exchanges

The energy in eV to exchange two atoms and relax, from the cheapest to the dearest exchange tried:
In S1, in a cell of 52 atoms: P with Ca, 10.92 to 13.28; P with Cu, 5.70 to 11.72; Ca with Cu, 0.31 to 1.16.
In S5, in a cell of 52 atoms: P with Ca, 3.66 to 13.19; P with Cu, 2.79 to 12.91; Ca with Cu, -0.05 to 0.62.
In S17, in a cell of 52 atoms: P with Ca, 7.43 to 11.84; P with Cu, 1.64 to 12.41; Ca with Cu, 0.01 to 1.53.

## Framework F1

Framework F1 was taken from state S1. In its cell of 52 atoms, Ca and Cu share sites, which gives 66 arrangements. With the shared sites taken as alike it has space group P21/c, and 8 symmetry operations map the cell on itself. Symmetry leaves 12 distinct ones, and all were relaxed.

At 300 K, kT = 0.02585 eV. For F1, the 10 largest terms g exp(−ΔE/kT), with ΔE in eV for the cell of 52 atoms above its lowest ordering, and g the number of arrangements that an ordering stands for:
2 × exp(−0.0000/0.02585) = 2
4 × exp(−0.3104/0.02585) = 2.437e-05
8 × exp(−0.6354/0.02585) = 1.691e-10
4 × exp(−0.8645/0.02585) = 1.2e-14
8 × exp(−0.9185/0.02585) = 2.974e-15
4 × exp(−0.9317/0.02585) = 8.922e-16
4 × exp(−0.9627/0.02585) = 2.69e-16
4 × exp(−1.0305/0.02585) = 1.949e-17
8 × exp(−1.0640/0.02585) = 1.067e-17
8 × exp(−1.1259/0.02585) = 9.744e-19
The other 2 orderings add 0.
Z = 2, so F = −kT ln Z = -0.0179 eV for the cell, or -0.34 meV/atom. The mean ΔE is 0.0000 eV, so S = ln Z + ⟨ΔE⟩/kT = 0.693 + 0.000 = 0.693 k for the cell, against ln 66 = 4.190 k for a random arrangement.

At 900 K, kT = 0.07756 eV. For F1, the 10 largest terms g exp(−ΔE/kT), with ΔE in eV for the cell of 52 atoms above its lowest ordering, and g the number of arrangements that an ordering stands for:
2 × exp(−0.0000/0.07756) = 2
4 × exp(−0.3104/0.07756) = 0.07306
8 × exp(−0.6354/0.07756) = 0.002212
4 × exp(−0.8645/0.07756) = 5.769e-05
8 × exp(−0.9185/0.07756) = 5.752e-05
4 × exp(−0.9317/0.07756) = 2.426e-05
4 × exp(−0.9627/0.07756) = 1.627e-05
8 × exp(−1.0640/0.07756) = 8.807e-06
4 × exp(−1.0305/0.07756) = 6.781e-06
8 × exp(−1.1259/0.07756) = 3.966e-06
The other 2 orderings add 2.975e-06.
Z = 2.075, so F = −kT ln Z = -0.0566 eV for the cell, or -1.09 meV/atom. The mean ΔE is 0.0117 eV, so S = ln Z + ⟨ΔE⟩/kT = 0.730 + 0.151 = 0.881 k for the cell, against ln 66 = 4.190 k for a random arrangement.

For F1 against temperature: the mean energy and the free energy of the arrangements (meV/atom above the lowest state, without vibrations), their entropy and heat capacity (k per atom), the lowest ordering's share, and the Warren–Cowley parameters of nearest shared sites (Ca-Cu), which are negative where unlike neighbours are commoner than by chance. Where the atoms' sizes differ much, that shell can miss the longer bonds, and since the parameters are normalised by the overall composition they can then pass their usual bounds. An ordering's symmetry copies count as arrangements here. A random arrangement's entropy is 0.081 k per atom.
100 K: E 0.0, F -0.1, S 0.013, C 0.000, lowest 100%, α -0.20
200 K: E 0.0, F -0.2, S 0.013, C 0.000, lowest 100%, α -0.20
300 K: E 0.0, F -0.3, S 0.013, C 0.000, lowest 100%, α -0.20
450 K: E 0.0, F -0.5, S 0.013, C 0.001, lowest 100%, α -0.20
600 K: E 0.0, F -0.7, S 0.014, C 0.003, lowest 100%, α -0.20
750 K: E +0.1, F -0.9, S 0.015, C 0.007, lowest 98%, α -0.20
900 K: E +0.2, F -1.1, S 0.017, C 0.012, lowest 96%, α -0.20
1050 K: E +0.4, F -1.3, S 0.019, C 0.017, lowest 94%, α -0.20
1200 K: E +0.7, F -1.6, S 0.022, C 0.022, lowest 90%, α -0.20
1500 K: E +1.4, F -2.2, S 0.028, C 0.032, lowest 82%, α -0.20
1800 K: E +2.3, F -3.0, S 0.034, C 0.041, lowest 73%, α -0.20

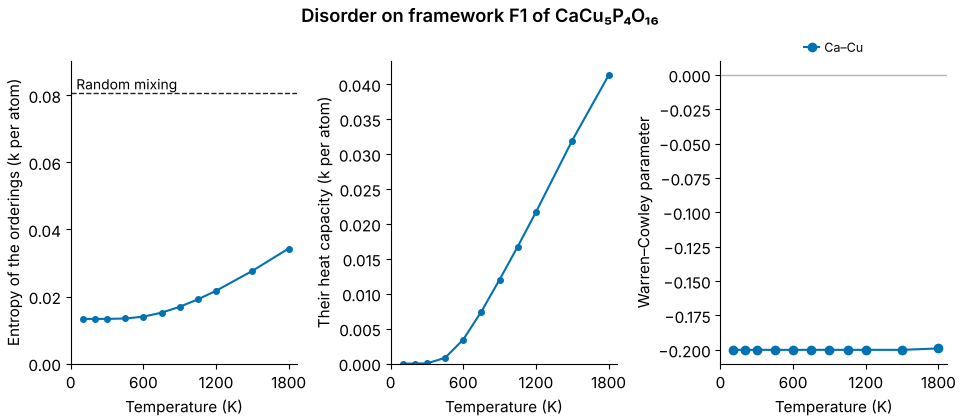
The orderings of framework F1 in equilibrium, without vibrations. Their entropy is 0.013 k per atom at 300 K and 0.017 at 900 K, against 0.081 for random mixing. A negative Warren–Cowley parameter means that unlike neighbours are commoner than by chance.

The lowest ordering of F1:
P-1; a 4.951, b 6.286, c 9.313, α 92.8, β 90.7, γ 92.4
Ca 1g 0.000 0.500 0.500
Cu 2i 0.038 0.334 0.883
Cu 2i 0.469 0.144 0.374
Cu 1d 0.500 0.000 0.000
P 2i 0.000 0.158 0.181
P 2i 0.496 0.347 0.695
O 2i 0.909 0.200 0.334
O 2i 0.610 0.318 0.842
O 2i 0.950 0.347 0.086
O 2i 0.573 0.162 0.585
O 2i 0.305 0.108 0.178
O 2i 0.184 0.347 0.695
O 2i 0.393 0.448 0.370
O 2i 0.167 0.035 0.890
Ca has 6 O at 2.29–2.41 Å; Cu has 4 or 5 O at 1.91–2.24 Å; P has 4 O at 1.50–1.58 Å.
Volume 11.12 Å³/atom. Energy 0.0 meV/atom.

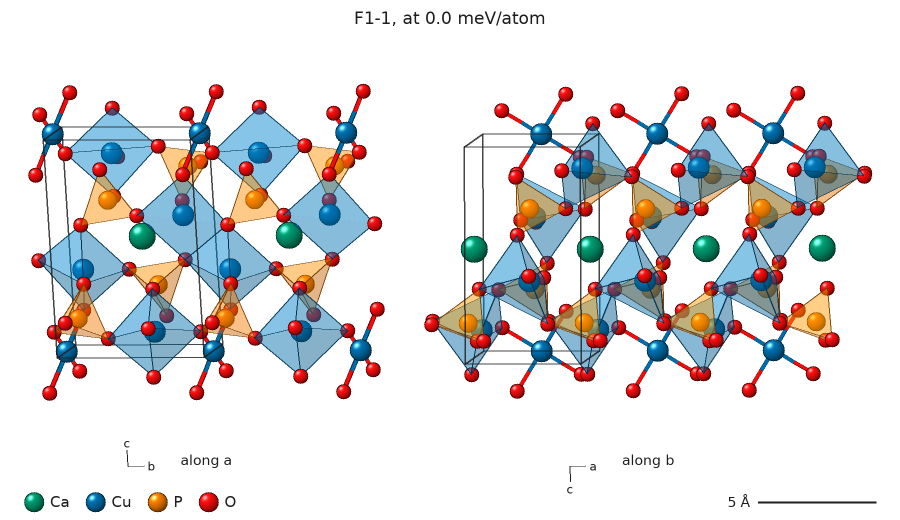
F1-1, at 0.0 meV/atom, seen along a (left) and along b (right), with its conventional cell outlined. Polyhedra are drawn round Cu and P where four to nine neighbours enclose it, and the bonds of Ca are left out.

The special quasirandom structure of F1, relaxed:
P1; a 7.943, b 8.165, c 10.479, α 105.4, β 106.6, γ 105.5
Ca 0.975 0.836 0.371
Ca 0.512 0.001 0.500
Cu 0.371 0.709 0.116
Cu 0.505 0.654 0.626
Cu 0.136 0.789 0.877
Cu 0.754 0.734 0.984
Cu 0.871 0.208 0.127
Cu 0.007 0.165 0.632
Cu 0.626 0.279 0.880
Cu 0.501 0.359 0.373
Cu 0.019 0.500 0.511
Cu 0.245 0.246 0.997
P 0.335 0.487 0.817
P 0.227 0.563 0.313
P 0.172 0.008 0.178
P 0.267 0.918 0.693
P 0.832 0.991 0.823
P 0.736 0.101 0.322
P 0.652 0.501 0.165
P 0.777 0.437 0.691
O 0.283 0.475 0.663
O 0.109 0.419 0.166
O 0.222 0.013 0.330
O 0.372 0.044 0.848
O 0.330 0.662 0.916
O 0.357 0.502 0.418
O 0.200 0.847 0.080
O 0.172 0.012 0.601
O 0.698 0.811 0.820
O 0.360 0.730 0.301
O 0.401 0.852 0.630
O 0.444 0.488 0.104
O 0.104 0.622 0.392
O 0.039 0.009 0.888
O 0.108 0.743 0.679
O 0.784 0.659 0.143
O 0.785 0.989 0.672
O 0.639 0.953 0.176
O 0.714 0.545 0.325
O 0.891 0.580 0.840
O 0.808 0.154 0.923
O 0.823 0.025 0.436
O 0.660 0.320 0.081
O 0.659 0.506 0.587
O 0.196 0.316 0.823
O 0.899 0.263 0.328
O 0.909 0.374 0.621
O 0.960 0.980 0.113
O 0.599 0.173 0.373
O 0.539 0.490 0.876
O 0.641 0.268 0.698
O 0.297 0.189 0.176
Ca has 6 O at 2.24–2.53 Å; Cu has 4 or 5 O at 1.88–2.28 Å (uncounted ones from 2.34); P has 4 O at 1.50–1.57 Å.
Volume 11.21 Å³/atom. Energy +12.2 meV/atom.

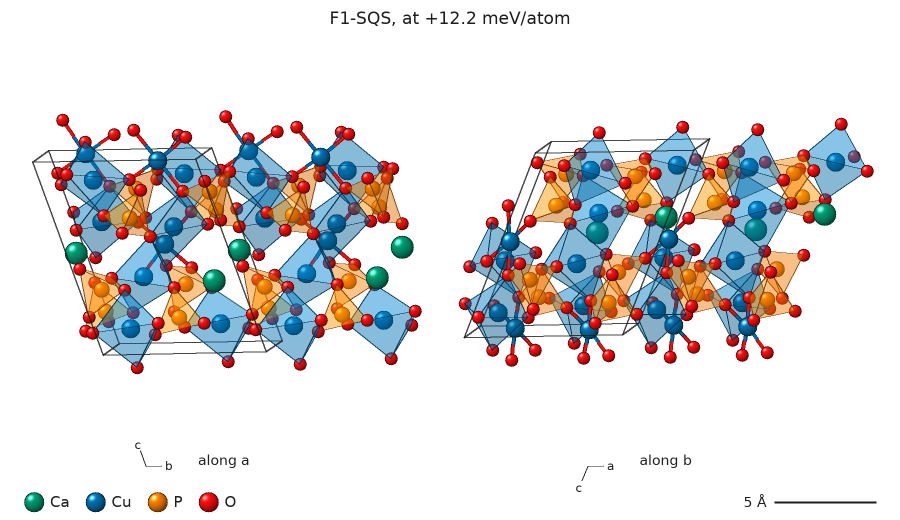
F1-SQS, at +12.2 meV/atom, seen along a (left) and along b (right), with its conventional cell outlined. Polyhedra are drawn round Cu and P where four to nine neighbours enclose it, and the bonds of Ca are left out.

## Framework F2

Framework F2 was taken from state S5. In its cell of 52 atoms, Ca and Cu share sites, which gives 66 arrangements. With the shared sites taken as alike it has space group P-1, and 8 symmetry operations map the cell on itself. Symmetry leaves 12 distinct ones, and all were relaxed.

The lowest ordering of F2:
P1; a 4.810, b 5.404, c 24.181, α 93.4, β 91.6, γ 111.0
Ca 0.703 0.419 0.923
Ca 0.297 0.834 0.828
Cu 0.733 0.086 0.177
Cu 0.005 0.772 0.254
Cu 0.726 0.793 0.419
Cu 0.276 0.457 0.331
Cu 0.997 0.479 0.496
Cu 0.268 0.165 0.573
Cu 0.714 0.504 0.661
Cu 0.974 0.174 0.738
Cu 0.027 0.079 0.013
Cu 0.287 0.749 0.089
P 0.643 0.052 0.308
P 0.359 0.198 0.443
P 0.367 0.491 0.201
P 0.634 0.760 0.550
P 0.616 0.460 0.793
P 0.384 0.793 0.958
P 0.342 0.907 0.685
P 0.658 0.345 0.066
O 0.325 0.771 0.537
O 0.769 0.704 0.494
O 0.838 0.016 0.579
O 0.622 0.810 0.342
O 0.676 0.480 0.214
O 0.777 0.997 0.253
O 0.156 0.941 0.413
O 0.164 0.235 0.171
O 0.225 0.253 0.498
O 0.846 0.309 0.338
O 0.668 0.187 0.455
O 0.380 0.440 0.408
O 0.612 0.517 0.584
O 0.334 0.063 0.295
O 0.389 0.734 0.167
O 0.233 0.546 0.256
O 0.350 0.361 0.053
O 0.786 0.295 0.011
O 0.860 0.600 0.097
O 0.639 0.248 0.830
O 0.651 0.891 0.697
O 0.764 0.425 0.738
O 0.226 0.524 0.925
O 0.141 0.652 0.654
O 0.236 0.827 0.012
O 0.775 0.729 0.826
O 0.705 0.807 0.970
O 0.362 0.005 0.921
O 0.629 0.101 0.100
O 0.295 0.446 0.781
O 0.372 0.152 0.650
O 0.214 0.959 0.740
Ca has 6 O at 2.25–2.56 Å; Cu has 4 O at 1.91–2.03 Å; P has 4 O at 1.51–1.56 Å.
Volume 11.25 Å³/atom. Energy +0.3 meV/atom.

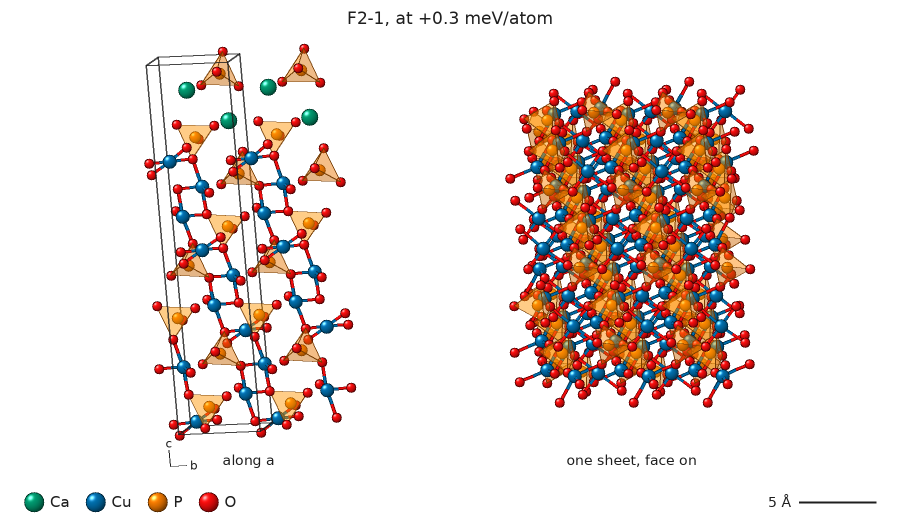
F2-1, at +0.3 meV/atom, seen along a (left) and as one sheet, face on (right), with its conventional cell outlined. Polyhedra are drawn round P, and the bonds of Ca are left out.

The special quasirandom structure of F2, relaxed:
P-1; a 4.798, b 5.391, c 24.250, α 92.9, β 90.9, γ 111.1
Ca 2i 0.239 0.658 0.171
Cu 2i 0.227 0.813 0.918
Cu 1e 0.500 0.500 0.000
Cu 2i 0.550 0.325 0.258
Cu 2i 0.801 0.989 0.334
Cu 2i 0.234 0.319 0.424
Cu 1f 0.500 0.000 0.500
P 2i 0.147 0.760 0.051
P 2i 0.909 0.020 0.203
P 2i 0.171 0.586 0.313
P 2i 0.132 0.278 0.554
O 2i 0.863 0.603 0.300
O 2i 0.301 0.534 0.257
O 2i 0.373 0.842 0.342
O 2i 0.131 0.502 0.079
O 2i 0.159 0.220 0.958
O 2i 0.299 0.748 0.995
O 2i 0.755 0.737 0.178
O 2i 0.652 0.014 0.910
O 2i 0.765 0.077 0.257
O 2i 0.236 0.054 0.214
O 2i 0.880 0.220 0.162
O 2i 0.139 0.340 0.347
O 2i 0.108 0.035 0.588
O 2i 0.176 0.710 0.459
O 2i 0.271 0.225 0.499
O 2i 0.666 0.465 0.417
Ca has 7 O at 2.28–2.63 Å; Cu has 4 or 5 O at 1.91–2.32 Å (uncounted ones from 2.35); P has 4 O at 1.51–1.56 Å.
Volume 11.23 Å³/atom. Energy +1.4 meV/atom.

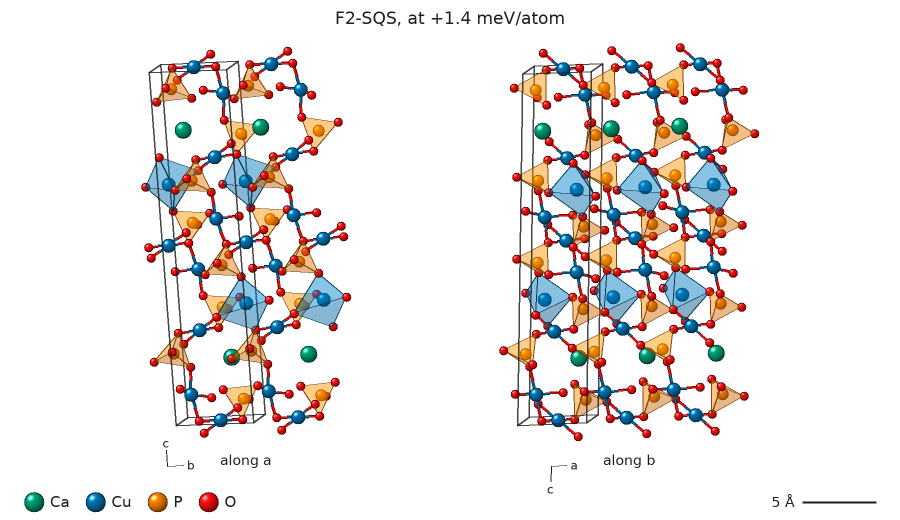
F2-SQS, at +1.4 meV/atom, seen along a (left) and along b (right), with its conventional cell outlined. Polyhedra are drawn round Cu and P where four to nine neighbours enclose it, and the bonds of Ca are left out.

## Framework F3

Framework F3 was taken from state S17. In its cell of 52 atoms, Ca and Cu share sites, which gives 66 arrangements. With the shared sites taken as alike it has space group P-1, and 2 symmetry operations map the cell on itself. Symmetry leaves 36 distinct ones, and all were relaxed.

The lowest ordering of F3:
P-1; a 4.828, b 5.264, c 23.911, α 90.2, β 91.9, γ 110.9
Ca 2i 0.702 0.344 0.909
Cu 2i 0.282 0.141 0.575
Cu 2i 0.797 0.154 0.661
Cu 2i 0.538 0.522 0.737
Cu 2i 0.306 0.855 0.820
Cu 1a 0.000 0.000 0.000
Cu 1g 0.000 0.500 0.500
P 2i 0.627 0.747 0.555
P 2i 0.925 0.284 0.792
P 2i 0.151 0.762 0.683
P 2i 0.369 0.713 0.943
O 2i 0.761 0.284 0.735
O 2i 0.830 0.009 0.587
O 2i 0.342 0.016 0.651
O 2i 0.856 0.796 0.696
O 2i 0.125 0.502 0.652
O 2i 0.242 0.768 0.998
O 2i 0.734 0.050 0.827
O 2i 0.231 0.266 0.783
O 2i 0.326 0.767 0.740
O 2i 0.608 0.492 0.586
O 2i 0.703 0.759 0.950
O 2i 0.327 0.778 0.541
O 2i 0.936 0.547 0.822
O 2i 0.223 0.420 0.922
O 2i 0.320 0.913 0.900
O 2i 0.218 0.260 0.501
Ca has 7 O at 2.35–2.53 Å; Cu has 4 or 5 O at 1.91–2.17 Å; P has 4 O at 1.51–1.56 Å.
Volume 10.91 Å³/atom. Energy +5.0 meV/atom.

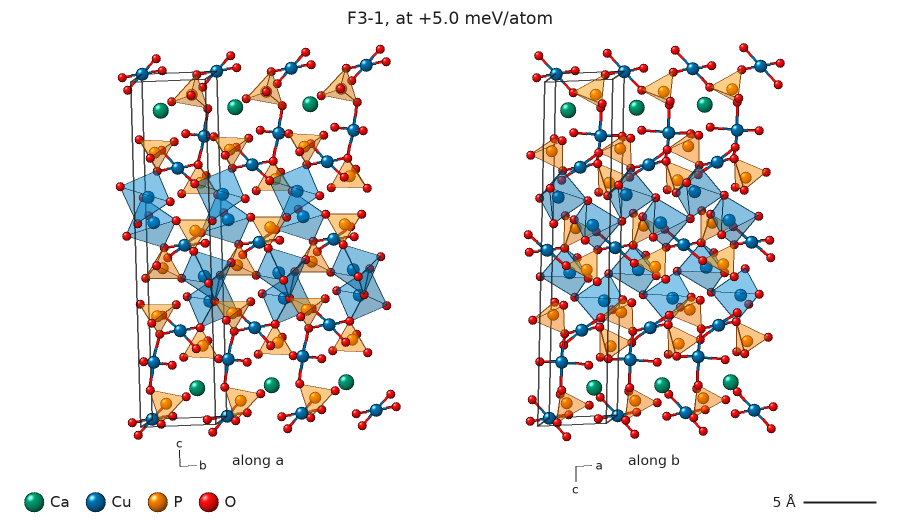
F3-1, at +5.0 meV/atom, seen along a (left) and along b (right), with its conventional cell outlined. Polyhedra are drawn round Cu and P where four to nine neighbours enclose it, and the bonds of Ca are left out.

The special quasirandom structure of F3, relaxed:
P1; a 4.869, b 5.275, c 23.662, α 85.5, β 89.4, γ 69.1
Ca 0.326 0.439 0.089
Ca 0.246 0.948 0.831
Cu 0.711 0.126 0.425
Cu 0.208 0.168 0.338
Cu 0.472 0.559 0.262
Cu 0.710 0.919 0.177
Cu 0.018 0.138 0.000
Cu 0.786 0.813 0.917
Cu 0.516 0.362 0.740
Cu 0.767 0.772 0.665
Cu 0.984 0.464 0.500
Cu 0.256 0.803 0.576
P 0.365 0.728 0.444
P 0.090 0.340 0.206
P 0.854 0.783 0.315
P 0.661 0.811 0.052
P 0.410 0.383 0.941
P 0.120 0.153 0.683
P 0.899 0.583 0.797
P 0.603 0.200 0.556
O 0.251 0.321 0.263
O 0.165 0.999 0.412
O 0.660 0.025 0.348
O 0.146 0.822 0.301
O 0.880 0.513 0.346
O 0.806 0.883 0.998
O 0.285 0.121 0.170
O 0.787 0.318 0.214
O 0.682 0.805 0.258
O 0.392 0.484 0.412
O 0.333 0.858 0.044
O 0.659 0.756 0.459
O 0.078 0.614 0.175
O 0.805 0.515 0.075
O 0.704 0.002 0.095
O 0.269 0.351 0.998
O 0.291 0.130 0.739
O 0.213 0.650 0.909
O 0.753 0.830 0.833
O 0.205 0.591 0.784
O 0.878 0.334 0.829
O 0.766 0.226 0.499
O 0.311 0.910 0.650
O 0.830 0.108 0.698
O 0.720 0.623 0.741
O 0.430 0.137 0.908
O 0.310 0.171 0.540
O 0.712 0.406 0.951
O 0.075 0.425 0.651
O 0.803 0.931 0.588
O 0.574 0.446 0.587
O 0.202 0.703 0.500
Ca has 6 or 7 O at 2.18–2.52 Å; Cu has 4 or 5 O at 1.91–2.19 Å; P has 4 O at 1.50–1.57 Å.
Volume 10.88 Å³/atom. Energy +6.4 meV/atom.

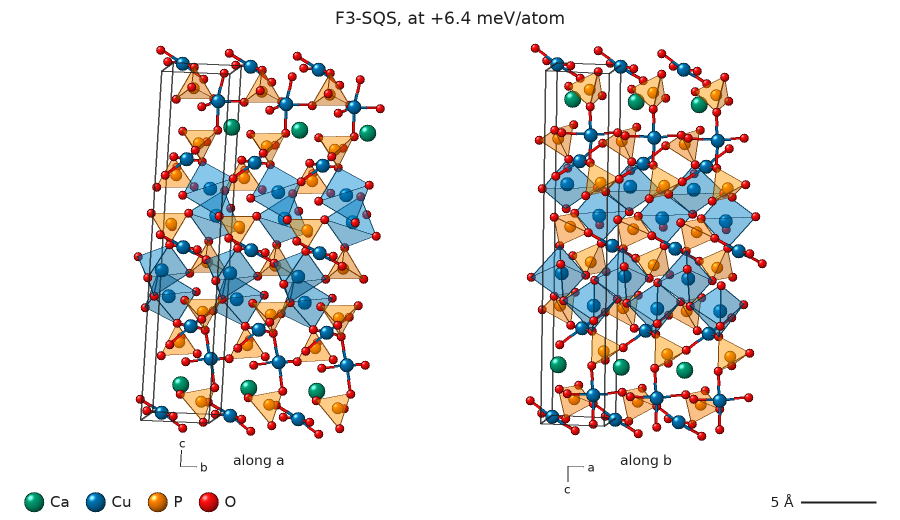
F3-SQS, at +6.4 meV/atom, seen along a (left) and along b (right), with its conventional cell outlined. Polyhedra are drawn round Cu and P where four to nine neighbours enclose it, and the bonds of Ca are left out.

## Competing phases

200 phases of these elements were relaxed in the same potential. They are known or predicted structures, some with an element swapped. The lowest mixture of them with the composition CaCu5P4O16, by shares of the atoms, with formation energies in eV per atom:
0.6667 of Cu3P2O8 (P-1), -1.7603
0.3333 of Ca3Cu3P4O16 (P21/c), -2.5146
The mixture's formation energy is -2.0117 and that of the lowest state of CaCu5P4O16 is -2.0011 eV per atom, so the crystal lies 10.6 meV/atom above the mixture at 0 K, without zero-point energy. At 0 K in this potential, CaCu5P4O16 is unstable against decomposition into Cu3P2O8 and Ca3Cu3P4O16. A competing phase that the list lacks would raise that height.

Other phases, with the space group that each started in, its formation energy in eV per atom and its height in meV per atom above that mixture's plane, which isn't unique, as the mixture has fewer phases than elements:
CaCuP2O7 (P21/c) -2.520, 0
Cu (Fm-3m) 0.000, 0
Cu (P63/mmc) 0.003, +3
Cu3P2O8 (P21/c) -1.754, +6
Cu (P63/mmc) 0.008, +8
Ca2P2O7 (P41) -3.103, +11
Cu2P2O7 (C2/c) -1.914, +11
CaCuP2O7 (P-1) -2.508, +12
Cu2PO4 (P-1) -1.622, +13
Cu2P2O7 (C2/m) -1.911, +15
Cu2P2O7 (C2) -1.911, +15
Cu4P2O9 (Pnma) -1.621, +18
Ca2P2O7 (P21/c) -3.094, +20
Cu4P2O9 (P-1) -1.618, +21
CaCuP2O7 (P-1) -2.497, +23
Cu5P2O10 (P-1) -1.515, +31
CaCu3P4O14 (P21/c) -2.191, +32
Cu2O (Pn-3m) -0.535, +33
Ca2P2O7 (C2/m) -3.080, +34
Ca3P2O8 (R3) -3.232, +37
CaCuP2O7 (P21/c) -2.472, +48
Ca3P2O8 (R-3m) -3.220, +49
Ca4P6O19 (P-1) -2.926, +50
CaP2O6 (Cc) -2.820, +70
CaP2O6 (P21/c) -2.817, +74
Ca10P6O25 (P-6) -3.228, +83
Ca10P6O25 (P3) -3.228, +83
Cu4O3 (I41/amd) -0.646, +84
Ca5P3O13 (P-3) -3.186, +86
CuP2O6 (C2/c) -2.078, +86
CaCuP4O12 (C2/c) -2.439, +88
CaP2O6 (Cc) -2.802, +89
CuP2O6 (C2/c) -2.067, +97
Ca3P2O8 (P21/c) -3.171, +98
Ca5P3O13 (P63/m) -3.154, +118
Ca5P3O13 (P63) -3.154, +118
CuO (Cccm) -0.734, +118
CuO (P42/mmc) -0.733, +119
CuO (C2/c) -0.733, +119
Cu5P3O13 (P21/m) -1.587, +129
Ca11P7O28 (R3c) -3.172, +133
Ca2P6O17 (P21) -2.657, +135
Cu4P3O12 (P-1) -1.662, +144
Ca4P2O9 (P21) -3.232, +150
Cu4P3O12 (C2/c) -1.656, +150
CaP4O11 (P21/c) -2.573, +163
CaP4O11 (Cmce) -2.573, +164
Ca5P3O14 (P63/m) -3.033, +168
Cu4P3O12 (Pnma) -1.622, +184
Ca5P3O12 (P63/m) -3.166, +185
CuP4O11 (P-1) -2.142, +186
Cu8O7 (Cm) -0.600, +195
Cu8O7 (C2) -0.590, +205
Cu2PO5 (Pnnm) -1.427, +216
Cu2P3O10 (P21/m) -1.840, +221
Cu3P4O14 (P21/c) -1.761, +256
Cu3P4O14 (P-1) -1.734, +283
Cu9P8O32 (P-1) -1.585, +283
Cu3P4O14 (P-1) -1.732, +285
CaCu3O4 (Pm-3n) -1.374, +295
CuP3O9 (P212121) -1.945, +302
CuP3O9 (P212121) -1.936, +311
P2O5 (Pnma) -2.215, +324
CuPO4 (C2/c) -1.579, +328
P2O5 (Fdd2) -2.207, +332
P2O5 (P212121) -2.195, +344
Ca7Cu17O24 (Pmm2) -1.445, +360
P2O5 (R3c) -2.167, +372
CaCu2O3 (Pmmn) -1.558, +383
Cu5P2O12 (P-1) -1.176, +387
CaCu6O8 (Fm-3m) -0.953, +392
Cu5P2O12 (P21/c) -1.166, +397
CaCu2O3 (Cmmm) -1.543, +399
Cu3O4 (P21/c) -0.568, +406
CaCu2O2 (I41/amd) -1.578, +411
CaP2O8 (P21/c) -2.262, +412
Ca2Cu3O5 (Cmmm) -1.720, +439
Ca2Cu3O5 (Immm) -1.698, +462
CaCu13 (Fm-3c) 0.001, +468
Ca5Cu6O12 (P2/c) -1.840, +471
Ca4Cu5O10 (Cmce) -1.802, +471
CaCu2O4 (I41/a) -1.423, +485
CaCu12 (I4/mmm) -0.014, +489
P4O9 (R-3c) -2.112, +491
CaCu2O4 (Pbcm) -1.416, +492
CaCuO2 (P4/mmm) -1.989, +498
CaCuO2 (Cmme) -1.989, +498
CaCuO2 (Cmcm) -1.988, +499
Cu8P (I4/mmm) -0.002, +512
Cu3O4 (Ibam) -0.446, +528
CaCu11 (I41/amd) -0.013, +532
CaCuO2 (Cmmm) -1.948, +539
Ca3Cu2O5 (Immm) -2.246, +568
Ca2Cu2O5 (Pna21) -1.827, +573
Cu2O3 (Fdd2) -0.433, +589
Ca2CuO3 (Immm) -2.421, +610
PO2 (Pnma) -2.065, +612
Cu2O3 (Ia-3) -0.381, +641
Ca2Cu17 (R-3m) -0.043, +645
PO2 (C2/c) -2.016, +662
CaO (Fm-3m) -3.267, +854
CaO (Cmcm) -3.207, +913
CaCu5 (P6/mmm) -0.089, +1001
Cu3P (P63cm) -0.065, +1092
Cu3P (I-43d) -0.063, +1093
Cu3P (P-3c1) -0.063, +1093
CaO2 (C2/c) -2.219, +1096
CaO2 (C2/c) -2.215, +1101
Cu3P (P-3m1) -0.030, +1127
CaO2 (Cmcm) -2.152, +1164
CaO2 (I4/mmm) -2.137, +1179
Cu5P2 (Ibam) -0.053, +1269
Ca6Cu23 (Fm-3m) -0.055, +1298
Ca2Cu7 (R-3m) -0.081, +1372
Ca2Cu7 (Cmcm) -0.063, +1390
Cu2P (Fm-3m) -0.065, +1477
CaCu3 (R-3m) -0.076, +1558
CaCu8P4 (I4/m) -0.227, +1699
O2 (C2/m) 0.000, +1704
O2 (P41212) 0.000, +1704
Ca3Cu8 (Im-3m) -0.070, +1714
CaCu4P2 (P42/mnm) -0.487, +1769
CaCu4P2 (R-3m) -0.451, +1804
CaCu3P2 (C2/m) -0.528, +2103
CaCu2 (Imma) -0.072, +2107
CaCu4P3 (P4/mmm) -0.431, +2121
CaCu2 (P63/mmc) -0.055, +2125
CaCu2 (Fd-3m) -0.039, +2140
Ca2Cu6P5 (I4/mmm) -0.503, +2282
Ca2Cu3 (Cmce) -0.074, +2542
CaCu2P2 (I4/mmm) -0.603, +2555
Cu2P3 (C2/m) -0.067, +2709
Ca3Cu4 (Cmcm) -0.078, +2724
CaCuP (P63/mmc) -0.937, +2784
Ca2Cu3P4 (Ibam) -0.661, +2848
Ca2Cu3P4 (Ibam) -0.652, +2856
CuP2 (P21/c) -0.154, +2930
CaCu2P4 (Fddd) -0.424, +3153
CaCu (Pnma) -0.093, +3176
CaCu (P21/m) -0.092, +3177
CaCu (Cmcm) -0.092, +3177
Ca4P2O (I4/mmm) -1.869, +3432
Cu2P7 (C2/m) -0.127, +3471
Cu3P11 (Cm) -0.108, +3526
Ca5Cu4 (P21/c) -0.054, +3578
Ca3Cu2 (Cmc21) -0.075, +3848
Ca3Cu2 (P4/mbm) -0.056, +3867
Ca5Cu3 (I4/mcm) -0.053, +4033
CuP10 (P-1) -0.057, +4148
Ca2Cu (Pnma) -0.065, +4294
CuP15 (P-1) -0.013, +4323
Ca2Cu (I4/mcm) -0.022, +4336
Ca5P8 (C2/m) -1.024, +4337
Ca2Cu (Fddd) -0.013, +4346
CaP (P-62m) -1.214, +4368
CaP3 (P-1) -0.721, +4383
CaP3 (C2/m) -0.719, +4384
Ca3P4 (Fdd2) -1.052, +4393
CaP3 (C2/m) -0.702, +4402
Ca2P3 (P2/c) -0.984, +4406
CaP2 (P21/c) -0.852, +4411
Ca5P4 (Cmce) -1.259, +4429
Ca5P4 (Pnma) -1.259, +4429
Ca11P10 (I4/mmm) -1.186, +4442
Ca4P3 (Pbam) -1.271, +4447
CaP4 (P21/c) -0.552, +4457
CaP7 (P21/c) -0.373, +4492
Ca3P14 (P21/c) -0.468, +4496
Ca3P2 (C2/m) -1.266, +4507
CaP5 (P21) -0.435, +4510
Ca3P2 (Ia-3) -1.247, +4526
CaP5 (P21/m) -0.416, +4528
Ca3P2 (I-42d) -1.241, +4532
CaP8 (P-1) -0.293, +4546
CaP10 (Cmc21) -0.217, +4583
CaP15 (P-1) -0.138, +4607
Ca8P5 (Amm2) -1.184, +4618
P (Cmce) 0.000, +4626
Ca5P3 (P63/mcm) -1.190, +4631
P (P2/c) 0.006, +4632
Ca5Cu2 (C2/c) -0.035, +4635
P (P-1) 0.009, +4635
Ca5P3 (Pnma) -1.172, +4649
P (Pmna) 0.109, +4735
Ca3Cu (Pnma) -0.033, +4871
Ca2P (I4/mmm) -0.985, +4915
Ca4Cu (C2/m) 0.003, +5233
Ca5Cu (Pmma) 0.016, +5464
Ca (Fm-3m) 0.000, +6538
Ca (P63/mmc) 0.002, +6540
Ca (Im-3m) 0.017, +6555

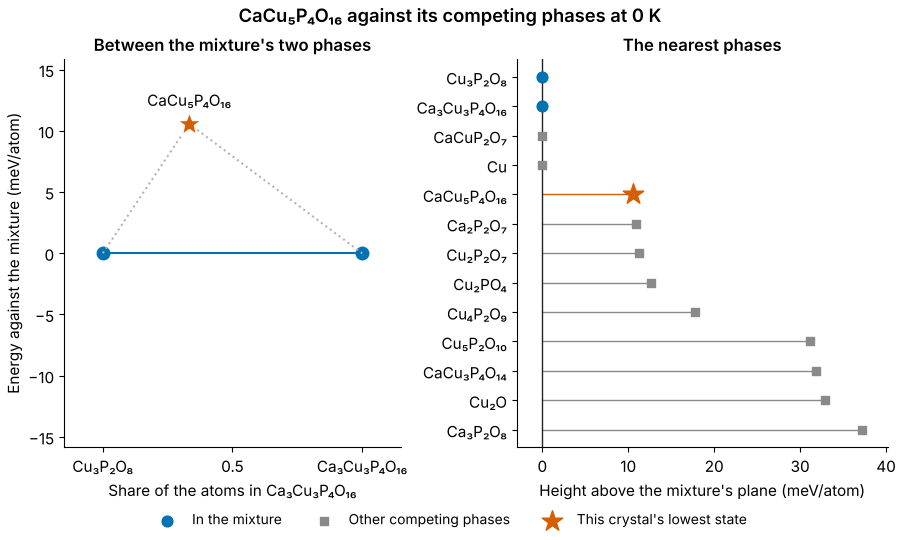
At 0 K the lowest state of CaCu5P4O16 lies 10.6 meV/atom above the lowest mixture of the competing phases that were tried, which by shares of the atoms is 67% Cu3P2O8 and 33% Ca3Cu3P4O16. On the right, the lowest form of each nearby phase is set against a plane through the mixture's energies. With fewer phases than elements that plane isn't unique, so the other phases' heights depend on its choice.

## The polymorphs against temperature

A polymorph is one ordered structure, or one framework with all its orderings, and states of nearly the same structure count as one. Its free energy is its static energy, with the free energy of its own orderings if it has any, plus harmonic vibrations, which for a framework are interpolated between those of up to three orderings. The symmetry copies of a framework's lowest ordering don't count as entropy in it. Polymorphs don't mix: at each temperature the crystal takes the one of lowest free energy. The harmonic estimate flatters floppy frameworks, above all when hot, and knows nothing of melting. Orderings are worked out for only a few frameworks at most, so any other polymorph has no entropy of mixing, and its free energy is an upper bound.

In this potential, at 100, 200, 300, 450, 600, 750 and 900 K CaCu5P4O16 is unstable, and would split into Ca3Cu3P4O16 and Cu3P2O8. The products are the lowest mixture of the competing phases at each temperature, as ordered harmonic solids or ideal gases at 1 bar. There are no liquids, so a temperature at which a gas appears is rough. They form no solid solutions, which flatters a hot crystal. Nothing here says how fast it would split.

